# The melt: density, structure, diffusion, conductivity and viscosity: Ba5Eu2Se4O16, polymorph S1

The nominal charges in Ba5Eu2Se4O16 are Ba +2, Eu +3, Se +4 and O -2.

Classical molecular dynamics of the melt in a learned interatomic potential, with diffusion from mean squared displacements and viscosity from the Green–Kubo relation. A melt has no memory of a polymorph, so this holds for the composition. The box holds 432 atoms for 82 ps, so the melt cannot part into two liquids or lose a gas as a real one might, and diffusion in so small a box is somewhat too slow. The nuclei are classical, and the potential has no explicit electrons.

A box of 432 atoms was melted at 2680 K and drawn out into a cube. Copies were run at 1.05, 1.2 and 1.35 times 1860 K, a working value that was set from the runs on polymorph S1 and is not a melting point. Each settled for 12 ps and was measured for 20 ps at zero pressure, and then ran for 50 ps at its mean volume with a weak thermostat. The time step was 2 fs.

A run is left out if it swelled to over 2.5 times the volume of the crystal at rest, as when something boils off, or if its volume drifted steadily by over 6% from the first three tenths of the measured stretch to the last three. So is any run hotter than one that swelled.

| T (K) | Volume over the crystal's | Drift (%) | Kept |
| --- | --- | --- | --- |
| 1950 | 1.26 ± 0.01 | 0.9 | yes |
| 2230 | 1.30 ± 0.01 | -2.0 | yes |
| 2510 | 1.35 ± 0.02 | -1.6 | yes |

## Density and heat capacity

The enthalpy is measured from the crystal at rest, whose volume is 17.48 Å³ per atom. Errors are from five blocks, and are doubled, since a melt's blocks are correlated. The density is 1.66054 × 57.868/V, where 57.868 is the mean atomic mass.

| T set (K) | T found (K) | Enthalpy (meV/atom) | V (Å³/atom) | Density (g/cm³) |
| --- | --- | --- | --- | --- |
| 1950 | 1959 | 691.8 ± 5.3 | 21.97 ± 0.08 | 4.373 ± 0.016 |
| 2230 | 2209 | 768.5 ± 6.7 | 22.80 ± 0.20 | 4.214 ± 0.036 |
| 2510 | 2464 | 866.2 ± 7.0 | 23.63 ± 0.36 | 4.066 ± 0.062 |

A melt that is still settling, or boiling, shows a drift. These are successive tenths of each measured stretch, as the enthalpy and V.

| Tenth | 1950 K | 2230 K | 2510 K |
| --- | --- | --- | --- |
| 1 | 687.8, 21.92 | 767.1, 23.35 | 887.2, 23.88 |
| 2 | 683.4, 21.96 | 762.4, 22.84 | 868.1, 23.49 |
| 3 | 696.8, 21.80 | 772.8, 23.02 | 872.4, 23.54 |
| 4 | 691.5, 21.97 | 790.1, 22.94 | 865.9, 23.67 |
| 5 | 697.0, 21.92 | 769.1, 22.57 | 856.6, 24.04 |
| 6 | 701.0, 22.05 | 767.5, 22.74 | 869.0, 24.47 |
| 7 | 683.6, 21.87 | 765.4, 22.77 | 852.3, 23.45 |
| 8 | 687.8, 22.01 | 760.8, 22.65 | 860.9, 23.43 |
| 9 | 681.7, 22.24 | 767.4, 22.46 | 863.7, 23.14 |
| 10 | 707.7, 22.00 | 762.6, 22.70 | 865.4, 23.19 |

A straight line's slope is Σ (T − T̄) y / Σ (T − T̄)², with the temperatures found, and its error is from the points' errors or their scatter, whichever is larger. With y = ln V the expansion is 18.36/127517 = 144 ± 31 × 10⁻⁶/K, and with y the enthalpy the heat capacity is 44035/127517 = 0.3453 meV/K per atom, or 4.01 ± 0.25 k.

## Structure

g(r) is the density of one element's atoms at a distance r from another's, over their mean density. It was gathered in steps of 0.05 Å, and is printed in steps of 0.1 Å from the first that isn't empty.

At 1950 K:

| r (Å) | O–O | O–Se | O–Ba | O–Eu | Se–Se | Se–Ba | Se–Eu | Ba–Ba | Ba–Eu | Eu–Eu |
| --- | --- | --- | --- | --- | --- | --- | --- | --- | --- | --- |
| 1.45 | 0.01 | 0.03 | 0 | 0 | 0 | 0 | 0 | 0 | 0 | 0 |
| 1.55 | 0.01 | 2.50 | 0 | 0 | 0 | 0 | 0 | 0 | 0 | 0 |
| 1.65 | 0.01 | 11.73 | 0 | 0 | 0 | 0 | 0 | 0 | 0 | 0 |
| 1.75 | 0 | 11.05 | 0 | 0 | 0 | 0 | 0 | 0 | 0 | 0 |
| 1.85 | 0 | 3.76 | 0 | 0.19 | 0 | 0 | 0 | 0 | 0 | 0 |
| 1.95 | 0 | 0.75 | 0 | 1.21 | 0 | 0 | 0 | 0 | 0 | 0 |
| 2.05 | 0 | 0.16 | 0.03 | 3.27 | 0 | 0 | 0 | 0 | 0 | 0 |
| 2.15 | 0.01 | 0.03 | 0.20 | 4.67 | 0 | 0 | 0 | 0 | 0 | 0 |
| 2.25 | 0.07 | 0.02 | 0.65 | 4.78 | 0 | 0 | 0 | 0 | 0 | 0 |
| 2.35 | 0.32 | 0.03 | 1.42 | 3.94 | 0 | 0 | 0 | 0 | 0 | 0 |
| 2.45 | 0.78 | 0.05 | 2.19 | 3.12 | 0 | 0 | 0 | 0 | 0 | 0 |
| 2.55 | 1.41 | 0.08 | 2.80 | 2.22 | 0 | 0 | 0 | 0 | 0 | 0 |
| 2.65 | 1.74 | 0.13 | 2.82 | 1.68 | 0.01 | 0 | 0.02 | 0 | 0 | 0 |
| 2.75 | 1.65 | 0.17 | 2.56 | 1.19 | 0.02 | 0.02 | 0.04 | 0 | 0 | 0 |
| 2.85 | 1.41 | 0.22 | 2.32 | 0.88 | 0.05 | 0.05 | 0.13 | 0 | 0 | 0.03 |
| 2.95 | 1.17 | 0.27 | 1.91 | 0.68 | 0.06 | 0.18 | 0.32 | 0 | 0.02 | 0.20 |
| 3.05 | 1.08 | 0.32 | 1.57 | 0.55 | 0.15 | 0.46 | 0.53 | 0.01 | 0.05 | 0.64 |
| 3.15 | 1.05 | 0.37 | 1.26 | 0.49 | 0.22 | 0.84 | 0.96 | 0.03 | 0.16 | 1.03 |
| 3.25 | 1.05 | 0.43 | 1.08 | 0.48 | 0.44 | 1.31 | 1.11 | 0.09 | 0.31 | 2.46 |
| 3.35 | 1.07 | 0.48 | 0.90 | 0.44 | 0.41 | 1.94 | 1.41 | 0.16 | 0.66 | 3.94 |
| 3.45 | 1.06 | 0.53 | 0.80 | 0.41 | 0.61 | 2.37 | 1.52 | 0.26 | 1.13 | 4.40 |
| 3.55 | 1.04 | 0.56 | 0.74 | 0.41 | 0.61 | 2.53 | 1.63 | 0.45 | 1.51 | 4.54 |
| 3.65 | 1.03 | 0.63 | 0.71 | 0.45 | 0.76 | 2.73 | 1.57 | 0.63 | 1.91 | 4.48 |
| 3.75 | 0.96 | 0.69 | 0.66 | 0.49 | 0.85 | 2.62 | 1.55 | 0.82 | 2.45 | 4.21 |
| 3.85 | 0.96 | 0.80 | 0.64 | 0.50 | 0.82 | 2.72 | 1.45 | 1.05 | 2.46 | 3.66 |
| 3.95 | 0.96 | 0.83 | 0.65 | 0.60 | 0.92 | 2.45 | 1.27 | 1.28 | 2.56 | 3.06 |
| 4.05 | 0.95 | 0.95 | 0.67 | 0.71 | 0.95 | 2.35 | 1.07 | 1.42 | 2.40 | 2.71 |
| 4.15 | 0.90 | 0.98 | 0.71 | 0.76 | 0.97 | 2.06 | 0.92 | 1.62 | 2.34 | 2.62 |
| 4.25 | 0.93 | 1.11 | 0.74 | 0.83 | 1.04 | 1.75 | 0.76 | 1.62 | 2.09 | 2.03 |
| 4.35 | 0.94 | 1.15 | 0.77 | 0.92 | 1.04 | 1.46 | 0.64 | 1.57 | 1.82 | 1.56 |
| 4.45 | 0.96 | 1.17 | 0.85 | 0.96 | 1.03 | 1.23 | 0.57 | 1.61 | 1.69 | 1.41 |
| 4.55 | 0.97 | 1.21 | 0.89 | 1.04 | 1.08 | 1.00 | 0.52 | 1.53 | 1.34 | 1.08 |
| 4.65 | 0.98 | 1.23 | 0.96 | 1.12 | 1.07 | 0.85 | 0.50 | 1.44 | 1.18 | 0.84 |
| 4.75 | 0.98 | 1.20 | 1.01 | 1.21 | 1.14 | 0.76 | 0.54 | 1.40 | 0.99 | 0.69 |
| 4.85 | 1.02 | 1.19 | 1.08 | 1.23 | 1.07 | 0.67 | 0.55 | 1.30 | 0.90 | 0.45 |
| 4.95 | 1.01 | 1.20 | 1.11 | 1.23 | 1.08 | 0.63 | 0.51 | 1.18 | 0.76 | 0.52 |
| 5.05 | 1.04 | 1.16 | 1.14 | 1.26 | 1.10 | 0.65 | 0.56 | 1.21 | 0.71 | 0.49 |
| 5.15 | 1.02 | 1.17 | 1.14 | 1.23 | 1.19 | 0.60 | 0.59 | 1.05 | 0.57 | 0.47 |
| 5.25 | 1.04 | 1.13 | 1.13 | 1.21 | 1.14 | 0.56 | 0.65 | 1.01 | 0.54 | 0.49 |
| 5.35 | 1.05 | 1.12 | 1.11 | 1.20 | 1.06 | 0.58 | 0.73 | 0.89 | 0.56 | 0.45 |
| 5.45 | 1.05 | 1.11 | 1.07 | 1.16 | 1.17 | 0.59 | 0.71 | 0.92 | 0.53 | 0.53 |
| 5.55 | 1.06 | 1.10 | 1.05 | 1.10 | 1.23 | 0.59 | 0.77 | 0.84 | 0.54 | 0.56 |
| 5.65 | 1.05 | 1.08 | 1.03 | 1.10 | 1.13 | 0.62 | 0.87 | 0.78 | 0.51 | 0.57 |
| 5.75 | 1.03 | 1.07 | 1.00 | 1.07 | 1.21 | 0.64 | 0.92 | 0.75 | 0.53 | 0.69 |
| 5.85 | 1.00 | 1.07 | 0.98 | 1.02 | 1.19 | 0.65 | 0.99 | 0.80 | 0.55 | 0.69 |
| 5.95 | 1.02 | 1.07 | 0.98 | 1.04 | 1.21 | 0.68 | 1.06 | 0.74 | 0.63 | 0.73 |

At 2230 K:

| r (Å) | O–O | O–Se | O–Ba | O–Eu | Se–Se | Se–Ba | Se–Eu | Ba–Ba | Ba–Eu | Eu–Eu |
| --- | --- | --- | --- | --- | --- | --- | --- | --- | --- | --- |
| 1.45 | 0 | 0.05 | 0 | 0 | 0 | 0 | 0 | 0 | 0 | 0 |
| 1.55 | 0 | 2.79 | 0 | 0 | 0 | 0 | 0 | 0 | 0 | 0 |
| 1.65 | 0 | 11.83 | 0 | 0 | 0 | 0 | 0 | 0 | 0 | 0 |
| 1.75 | 0 | 10.72 | 0 | 0.01 | 0 | 0 | 0 | 0 | 0 | 0 |
| 1.85 | 0 | 4.24 | 0 | 0.25 | 0 | 0 | 0 | 0 | 0 | 0 |
| 1.95 | 0 | 1.07 | 0.01 | 1.30 | 0 | 0 | 0 | 0 | 0 | 0 |
| 2.05 | 0 | 0.21 | 0.05 | 3.36 | 0 | 0 | 0 | 0 | 0 | 0 |
| 2.15 | 0.02 | 0.05 | 0.24 | 4.67 | 0 | 0 | 0 | 0 | 0 | 0 |
| 2.25 | 0.11 | 0.02 | 0.77 | 4.93 | 0 | 0 | 0 | 0 | 0 | 0 |
| 2.35 | 0.35 | 0.03 | 1.53 | 4.05 | 0 | 0 | 0 | 0 | 0 | 0 |
| 2.45 | 0.86 | 0.05 | 2.23 | 3.05 | 0 | 0 | 0 | 0 | 0 | 0 |
| 2.55 | 1.44 | 0.07 | 2.67 | 2.27 | 0 | 0 | 0 | 0 | 0 | 0 |
| 2.65 | 1.72 | 0.12 | 2.83 | 1.72 | 0.02 | 0 | 0.01 | 0 | 0 | 0 |
| 2.75 | 1.65 | 0.16 | 2.56 | 1.20 | 0.02 | 0.02 | 0.02 | 0 | 0 | 0 |
| 2.85 | 1.43 | 0.21 | 2.18 | 0.95 | 0.04 | 0.07 | 0.11 | 0 | 0 | 0.05 |
| 2.95 | 1.18 | 0.27 | 1.82 | 0.72 | 0.09 | 0.21 | 0.29 | 0 | 0.01 | 0.17 |
| 3.05 | 1.08 | 0.30 | 1.53 | 0.59 | 0.20 | 0.56 | 0.48 | 0.01 | 0.07 | 0.64 |
| 3.15 | 1.03 | 0.38 | 1.26 | 0.53 | 0.24 | 0.93 | 0.76 | 0.04 | 0.13 | 1.67 |
| 3.25 | 1.05 | 0.41 | 1.09 | 0.50 | 0.33 | 1.40 | 0.99 | 0.09 | 0.35 | 2.87 |
| 3.35 | 1.03 | 0.44 | 0.96 | 0.43 | 0.40 | 2.02 | 1.19 | 0.18 | 0.64 | 4.32 |
| 3.45 | 1.02 | 0.52 | 0.84 | 0.45 | 0.56 | 2.53 | 1.24 | 0.26 | 1.00 | 5.61 |
| 3.55 | 1.04 | 0.56 | 0.76 | 0.46 | 0.56 | 2.60 | 1.37 | 0.47 | 1.43 | 6.00 |
| 3.65 | 0.98 | 0.61 | 0.71 | 0.49 | 0.60 | 2.70 | 1.36 | 0.57 | 1.85 | 6.05 |
| 3.75 | 0.99 | 0.67 | 0.67 | 0.54 | 0.72 | 2.63 | 1.28 | 0.83 | 2.18 | 5.60 |
| 3.85 | 0.95 | 0.73 | 0.67 | 0.58 | 0.75 | 2.54 | 1.25 | 1.08 | 2.17 | 4.94 |
| 3.95 | 0.93 | 0.79 | 0.67 | 0.59 | 0.87 | 2.42 | 1.18 | 1.33 | 2.13 | 4.58 |
| 4.05 | 0.95 | 0.87 | 0.70 | 0.70 | 0.95 | 2.26 | 0.99 | 1.47 | 2.13 | 3.78 |
| 4.15 | 0.93 | 0.95 | 0.69 | 0.78 | 0.96 | 2.08 | 0.78 | 1.56 | 1.99 | 3.47 |
| 4.25 | 0.94 | 1.03 | 0.75 | 0.84 | 0.97 | 1.71 | 0.67 | 1.59 | 1.88 | 2.98 |
| 4.35 | 0.94 | 1.10 | 0.80 | 0.92 | 1.03 | 1.48 | 0.59 | 1.51 | 1.63 | 2.36 |
| 4.45 | 0.96 | 1.11 | 0.84 | 1.01 | 1.03 | 1.19 | 0.52 | 1.54 | 1.49 | 1.92 |
| 4.55 | 0.98 | 1.16 | 0.89 | 1.07 | 1.06 | 1.08 | 0.53 | 1.50 | 1.26 | 1.56 |
| 4.65 | 0.98 | 1.21 | 0.97 | 1.20 | 1.04 | 0.89 | 0.46 | 1.46 | 1.10 | 1.28 |
| 4.75 | 0.98 | 1.18 | 1.02 | 1.23 | 1.08 | 0.78 | 0.47 | 1.37 | 0.96 | 0.96 |
| 4.85 | 1.00 | 1.18 | 1.06 | 1.26 | 1.11 | 0.73 | 0.49 | 1.33 | 0.88 | 0.89 |
| 4.95 | 1.03 | 1.18 | 1.11 | 1.24 | 1.07 | 0.66 | 0.47 | 1.22 | 0.79 | 0.87 |
| 5.05 | 1.02 | 1.17 | 1.13 | 1.28 | 1.17 | 0.63 | 0.57 | 1.14 | 0.70 | 0.71 |
| 5.15 | 1.03 | 1.15 | 1.13 | 1.29 | 1.14 | 0.60 | 0.56 | 1.11 | 0.60 | 0.77 |
| 5.25 | 1.02 | 1.16 | 1.10 | 1.28 | 1.20 | 0.60 | 0.56 | 1.01 | 0.59 | 0.65 |
| 5.35 | 1.05 | 1.12 | 1.08 | 1.25 | 1.15 | 0.60 | 0.61 | 0.96 | 0.56 | 0.66 |
| 5.45 | 1.03 | 1.12 | 1.04 | 1.19 | 1.20 | 0.60 | 0.69 | 0.92 | 0.59 | 0.71 |
| 5.55 | 1.03 | 1.11 | 1.02 | 1.14 | 1.24 | 0.63 | 0.67 | 0.90 | 0.54 | 0.76 |
| 5.65 | 1.04 | 1.11 | 1.01 | 1.14 | 1.29 | 0.64 | 0.79 | 0.85 | 0.57 | 0.68 |
| 5.75 | 1.05 | 1.10 | 1.00 | 1.08 | 1.23 | 0.66 | 0.87 | 0.85 | 0.55 | 0.86 |
| 5.85 | 1.04 | 1.10 | 0.98 | 1.07 | 1.25 | 0.68 | 0.92 | 0.80 | 0.57 | 0.92 |
| 5.95 | 1.03 | 1.07 | 0.98 | 1.04 | 1.24 | 0.71 | 0.98 | 0.83 | 0.60 | 1.02 |

At 2510 K:

| r (Å) | O–O | O–Se | O–Ba | O–Eu | Se–Se | Se–Ba | Se–Eu | Ba–Ba | Ba–Eu | Eu–Eu |
| --- | --- | --- | --- | --- | --- | --- | --- | --- | --- | --- |
| 1.45 | 0.01 | 0.09 | 0 | 0 | 0 | 0 | 0 | 0 | 0 | 0 |
| 1.55 | 0.01 | 3.12 | 0 | 0 | 0 | 0 | 0 | 0 | 0 | 0 |
| 1.65 | 0.01 | 11.57 | 0 | 0 | 0 | 0 | 0 | 0 | 0 | 0 |
| 1.75 | 0 | 10.86 | 0 | 0.03 | 0 | 0 | 0 | 0 | 0 | 0 |
| 1.85 | 0 | 4.56 | 0 | 0.38 | 0 | 0 | 0 | 0 | 0 | 0 |
| 1.95 | 0 | 1.24 | 0.01 | 1.70 | 0 | 0 | 0 | 0 | 0 | 0 |
| 2.05 | 0 | 0.31 | 0.11 | 3.50 | 0 | 0 | 0 | 0 | 0 | 0 |
| 2.15 | 0.03 | 0.11 | 0.36 | 4.63 | 0 | 0 | 0 | 0 | 0 | 0 |
| 2.25 | 0.13 | 0.05 | 0.89 | 4.69 | 0 | 0 | 0 | 0 | 0 | 0 |
| 2.35 | 0.41 | 0.05 | 1.64 | 3.82 | 0 | 0 | 0 | 0 | 0 | 0 |
| 2.45 | 0.89 | 0.06 | 2.34 | 3.02 | 0 | 0 | 0 | 0 | 0 | 0 |
| 2.55 | 1.38 | 0.09 | 2.61 | 2.28 | 0 | 0 | 0 | 0 | 0 | 0 |
| 2.65 | 1.69 | 0.14 | 2.60 | 1.65 | 0.01 | 0.01 | 0.02 | 0 | 0 | 0 |
| 2.75 | 1.70 | 0.17 | 2.41 | 1.24 | 0.03 | 0.04 | 0.07 | 0 | 0 | 0 |
| 2.85 | 1.43 | 0.23 | 2.12 | 0.92 | 0.04 | 0.11 | 0.19 | 0 | 0 | 0.09 |
| 2.95 | 1.20 | 0.25 | 1.78 | 0.74 | 0.09 | 0.28 | 0.32 | 0 | 0.03 | 0.27 |
| 3.05 | 1.10 | 0.33 | 1.50 | 0.66 | 0.18 | 0.61 | 0.71 | 0.02 | 0.08 | 0.83 |
| 3.15 | 1.02 | 0.36 | 1.28 | 0.49 | 0.21 | 1.02 | 0.89 | 0.04 | 0.24 | 1.35 |
| 3.25 | 1.00 | 0.41 | 1.08 | 0.51 | 0.31 | 1.51 | 1.10 | 0.12 | 0.39 | 2.83 |
| 3.35 | 0.99 | 0.44 | 0.94 | 0.46 | 0.33 | 1.90 | 1.35 | 0.21 | 0.68 | 3.38 |
| 3.45 | 1.01 | 0.51 | 0.88 | 0.48 | 0.50 | 2.32 | 1.53 | 0.35 | 1.10 | 4.56 |
| 3.55 | 0.99 | 0.56 | 0.79 | 0.49 | 0.58 | 2.53 | 1.58 | 0.47 | 1.39 | 4.62 |
| 3.65 | 1.00 | 0.60 | 0.73 | 0.49 | 0.62 | 2.50 | 1.49 | 0.67 | 1.72 | 4.73 |
| 3.75 | 0.96 | 0.69 | 0.71 | 0.53 | 0.65 | 2.63 | 1.41 | 0.87 | 1.97 | 4.22 |
| 3.85 | 0.95 | 0.72 | 0.69 | 0.59 | 0.72 | 2.59 | 1.38 | 1.02 | 2.16 | 4.42 |
| 3.95 | 0.95 | 0.82 | 0.71 | 0.63 | 0.82 | 2.34 | 1.27 | 1.22 | 2.23 | 3.52 |
| 4.05 | 0.94 | 0.87 | 0.71 | 0.72 | 0.82 | 2.22 | 1.08 | 1.38 | 2.13 | 3.33 |
| 4.15 | 0.94 | 0.94 | 0.74 | 0.75 | 0.81 | 1.94 | 0.98 | 1.47 | 2.00 | 2.78 |
| 4.25 | 0.96 | 1.02 | 0.76 | 0.82 | 0.90 | 1.70 | 0.86 | 1.46 | 1.86 | 2.59 |
| 4.35 | 0.95 | 1.07 | 0.80 | 0.91 | 0.94 | 1.44 | 0.74 | 1.52 | 1.80 | 2.03 |
| 4.45 | 0.97 | 1.11 | 0.86 | 1.00 | 0.99 | 1.24 | 0.62 | 1.51 | 1.60 | 1.85 |
| 4.55 | 0.97 | 1.15 | 0.92 | 1.09 | 1.03 | 1.09 | 0.56 | 1.47 | 1.37 | 1.43 |
| 4.65 | 0.98 | 1.17 | 0.98 | 1.12 | 1.04 | 0.91 | 0.53 | 1.35 | 1.21 | 1.13 |
| 4.75 | 0.99 | 1.16 | 1.03 | 1.23 | 1.02 | 0.78 | 0.52 | 1.33 | 1.14 | 1.02 |
| 4.85 | 1.01 | 1.18 | 1.05 | 1.21 | 1.11 | 0.73 | 0.59 | 1.27 | 0.96 | 0.79 |
| 4.95 | 1.01 | 1.17 | 1.08 | 1.24 | 1.10 | 0.67 | 0.58 | 1.17 | 0.85 | 0.70 |
| 5.05 | 1.01 | 1.16 | 1.14 | 1.26 | 1.02 | 0.69 | 0.59 | 1.16 | 0.76 | 0.63 |
| 5.15 | 1.03 | 1.17 | 1.10 | 1.24 | 1.12 | 0.63 | 0.58 | 1.05 | 0.71 | 0.64 |
| 5.25 | 1.03 | 1.14 | 1.09 | 1.19 | 1.19 | 0.63 | 0.66 | 1.03 | 0.66 | 0.57 |
| 5.35 | 1.03 | 1.12 | 1.07 | 1.18 | 1.14 | 0.63 | 0.69 | 0.97 | 0.67 | 0.63 |
| 5.45 | 1.04 | 1.12 | 1.05 | 1.18 | 1.21 | 0.62 | 0.72 | 0.93 | 0.62 | 0.61 |
| 5.55 | 1.03 | 1.09 | 1.02 | 1.13 | 1.18 | 0.64 | 0.76 | 0.95 | 0.62 | 0.67 |
| 5.65 | 1.03 | 1.10 | 1.01 | 1.08 | 1.27 | 0.62 | 0.84 | 0.86 | 0.61 | 0.64 |
| 5.75 | 1.03 | 1.09 | 1.01 | 1.09 | 1.31 | 0.68 | 0.86 | 0.82 | 0.65 | 0.73 |
| 5.85 | 1.02 | 1.08 | 0.99 | 1.07 | 1.25 | 0.69 | 0.86 | 0.84 | 0.63 | 0.81 |
| 5.95 | 1.03 | 1.06 | 0.98 | 1.04 | 1.24 | 0.75 | 0.96 | 0.84 | 0.67 | 0.88 |

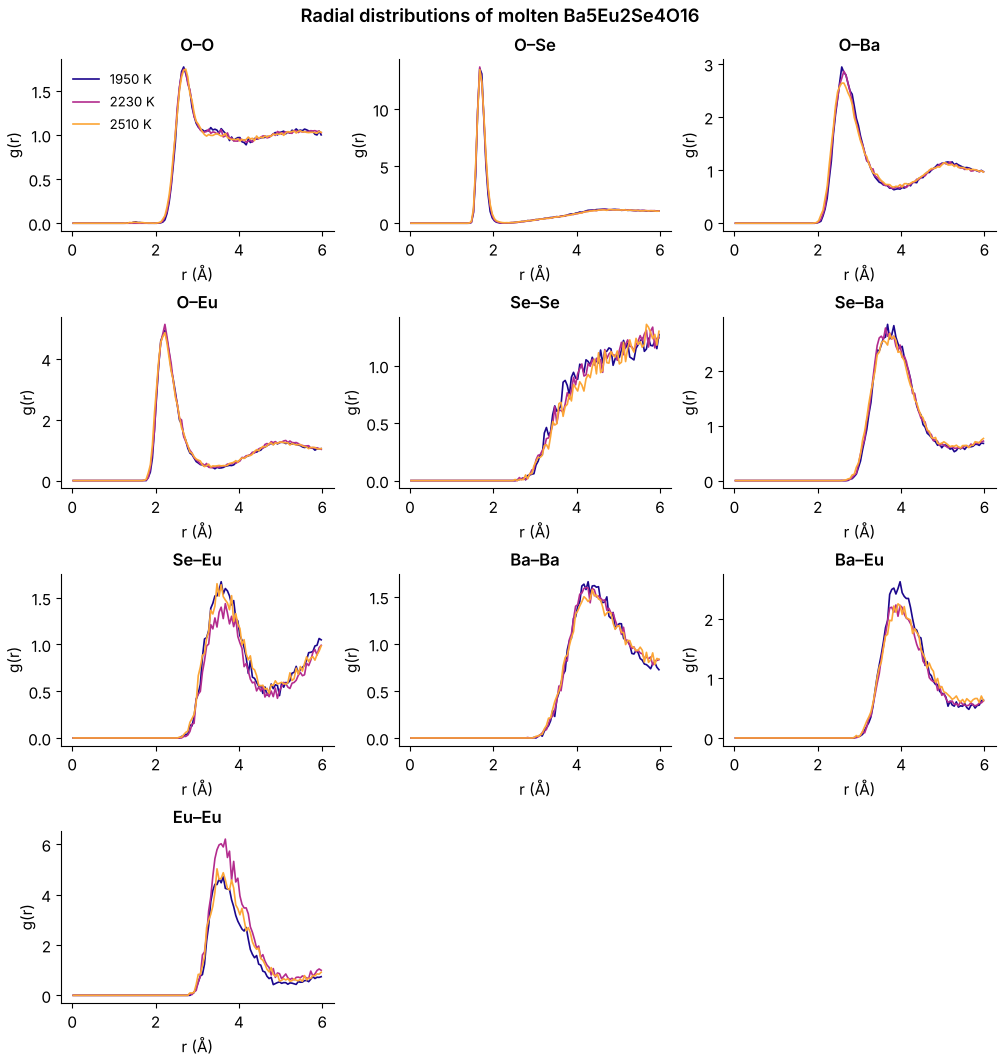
The radial distribution of each pair of elements in molten Ba5Eu2Se4O16, at 1950, 2230 and 2510 K.

The number of neighbours is the integral of 4πr²ρ g(r) out to the minimum after the first peak, on the finer steps. A peak under 0.8 doesn't count, and a pair is left out unless g(r), smoothed, then falls to under 1 and under 0.6 of the peak within the range gathered.

| T (K) | Pair | Peak (Å) | Height | Minimum (Å) | Of the second round the first | Of the first round the second |
| --- | --- | --- | --- | --- | --- | --- |
| 1950 | O–O | 2.68 | 1.8 | 4.20 | 7.43 | 7.43 |
| 2230 | O–O | 2.68 | 1.7 | 4.25 | 7.42 | 7.42 |
| 2510 | O–O | 2.73 | 1.7 | 4.05 | 6.12 | 6.12 |
| 1950 | O–Se | 1.68 | 13.6 | 2.30 | 0.75 | 3.00 |
| 2230 | O–Se | 1.68 | 13.7 | 2.30 | 0.75 | 3.00 |
| 2510 | O–Se | 1.68 | 13.5 | 2.35 | 0.75 | 2.99 |
| 1950 | O–Ba | 2.58 | 2.9 | 3.90 | 2.26 | 7.24 |
| 2230 | O–Ba | 2.62 | 2.9 | 3.85 | 2.14 | 6.84 |
| 2510 | O–Ba | 2.62 | 2.6 | 3.85 | 2.06 | 6.60 |
| 1950 | O–Eu | 2.23 | 4.9 | 3.45 | 0.74 | 5.96 |
| 2230 | O–Eu | 2.23 | 5.1 | 3.40 | 0.73 | 5.80 |
| 2510 | O–Eu | 2.23 | 4.9 | 3.45 | 0.71 | 5.70 |
| 1950 | Se–Ba | 3.68 | 2.8 | 5.30 | 5.87 | 4.70 |
| 2230 | Se–Ba | 3.62 | 2.8 | 5.40 | 5.92 | 4.73 |
| 2510 | Se–Ba | 3.73 | 2.7 | 5.45 | 5.77 | 4.61 |
| 1950 | Se–Eu | 3.58 | 1.7 | 4.70 | 1.11 | 2.21 |
| 2230 | Se–Eu | 3.68 | 1.4 | 4.75 | 0.95 | 1.91 |
| 2510 | Se–Eu | 3.48 | 1.7 | 4.75 | 1.06 | 2.13 |
| 1950 | Ba–Ba | 4.28 | 1.7 | 5.75 | 5.99 | 5.99 |
| 2230 | Ba–Ba | 4.23 | 1.6 | 5.85 | 6.12 | 6.12 |
| 1950 | Ba–Eu | 3.98 | 2.6 | 5.65 | 2.49 | 6.22 |
| 2230 | Ba–Eu | 3.88 | 2.2 | 5.60 | 2.20 | 5.50 |
| 2510 | Ba–Eu | 3.93 | 2.2 | 5.55 | 2.20 | 5.51 |
| 1950 | Eu–Eu | 3.62 | 4.7 | 5.30 | 3.05 | 3.05 |
| 2230 | Eu–Eu | 3.68 | 6.2 | 5.30 | 4.03 | 4.03 |
| 2510 | Eu–Eu | 3.48 | 5.0 | 5.45 | 3.39 | 3.39 |

## Diffusion

The mean squared displacement of O, in Å²:

| Time (ps) | 1950 K | 2230 K | 2510 K |
| --- | --- | --- | --- |
| 0.1 | 0.77 | 0.89 | 1.04 |
| 0.2 | 1.47 | 1.75 | 2.09 |
| 0.3 | 1.99 | 2.41 | 2.91 |
| 0.4 | 2.44 | 2.98 | 3.62 |
| 0.7 | 3.53 | 4.40 | 5.41 |
| 1.2 | 4.93 | 6.27 | 7.73 |
| 1.9 | 6.54 | 8.37 | 10.45 |
| 3.1 | 8.84 | 11.36 | 14.49 |
| 5.0 | 12.10 | 15.74 | 20.33 |
| 7.5 | 15.94 | 21.38 | 27.85 |
| 10.0 | 19.86 | 27.00 | 35.28 |
| 12.5 | 24.00 | 32.21 | 42.79 |
| 15.0 | 27.86 | 37.37 | 50.48 |
| 17.5 | 31.56 | 42.02 | 57.78 |
| 20.0 | 35.79 | 47.38 | 64.71 |

The mean squared displacement of Se, in Å²:

| Time (ps) | 1950 K | 2230 K | 2510 K |
| --- | --- | --- | --- |
| 0.1 | 0.33 | 0.37 | 0.42 |
| 0.2 | 0.76 | 0.90 | 1.04 |
| 0.3 | 1.07 | 1.31 | 1.56 |
| 0.4 | 1.34 | 1.66 | 2.02 |
| 0.7 | 1.97 | 2.56 | 3.22 |
| 1.2 | 2.82 | 3.80 | 4.93 |
| 1.9 | 3.91 | 5.36 | 7.14 |
| 3.1 | 5.74 | 7.97 | 10.67 |
| 5.0 | 8.72 | 12.25 | 15.97 |
| 7.5 | 12.48 | 17.64 | 22.86 |
| 10.0 | 16.34 | 23.21 | 29.73 |
| 12.5 | 20.47 | 28.41 | 36.23 |
| 15.0 | 24.59 | 33.64 | 43.20 |
| 17.5 | 28.60 | 38.54 | 49.79 |
| 20.0 | 32.65 | 44.21 | 55.89 |

The mean squared displacement of Ba, in Å²:

| Time (ps) | 1950 K | 2230 K | 2510 K |
| --- | --- | --- | --- |
| 0.1 | 0.28 | 0.32 | 0.36 |
| 0.2 | 0.71 | 0.83 | 0.97 |
| 0.3 | 1.06 | 1.27 | 1.51 |
| 0.4 | 1.33 | 1.63 | 1.99 |
| 0.7 | 1.99 | 2.53 | 3.25 |
| 1.2 | 2.89 | 3.83 | 5.18 |
| 1.9 | 4.00 | 5.50 | 7.84 |
| 3.1 | 5.87 | 8.33 | 12.25 |
| 5.0 | 8.75 | 12.92 | 19.33 |
| 7.5 | 12.43 | 18.94 | 28.54 |
| 10.0 | 16.00 | 24.60 | 37.69 |
| 12.5 | 19.69 | 30.51 | 46.79 |
| 15.0 | 23.04 | 35.71 | 56.68 |
| 17.5 | 26.68 | 41.54 | 65.81 |
| 20.0 | 30.00 | 47.21 | 74.68 |

The mean squared displacement of Eu, in Å²:

| Time (ps) | 1950 K | 2230 K | 2510 K |
| --- | --- | --- | --- |
| 0.1 | 0.21 | 0.24 | 0.28 |
| 0.2 | 0.47 | 0.54 | 0.65 |
| 0.3 | 0.66 | 0.78 | 0.97 |
| 0.4 | 0.83 | 1.00 | 1.27 |
| 0.7 | 1.27 | 1.58 | 2.08 |
| 1.2 | 1.82 | 2.41 | 3.23 |
| 1.9 | 2.47 | 3.48 | 4.77 |
| 3.1 | 3.57 | 5.23 | 7.30 |
| 5.0 | 5.41 | 8.22 | 11.26 |
| 7.5 | 7.98 | 12.13 | 16.56 |
| 10.0 | 10.28 | 15.82 | 21.67 |
| 12.5 | 12.72 | 19.15 | 27.20 |
| 15.0 | 14.62 | 22.30 | 32.08 |
| 17.5 | 17.00 | 25.99 | 37.59 |
| 20.0 | 19.01 | 29.49 | 42.33 |

D is a sixth of the slope between a tenth and four tenths of the run, with an error from resampling the atoms. The table has it in 10⁻⁵ cm²/s, which is a tenth of an Å²/ps.

| Element | 1950 K | 2230 K | 2510 K |
| --- | --- | --- | --- |
| O | 2.63 ± 0.10 | 3.49 ± 0.14 | 4.96 ± 0.21 |
| Se | 2.67 ± 0.21 | 3.53 ± 0.25 | 4.45 ± 0.36 |
| Ba | 2.36 ± 0.17 | 3.79 ± 0.23 | 6.18 ± 0.49 |
| Eu | 1.50 ± 0.17 | 2.33 ± 0.20 | 3.47 ± 0.41 |

## Ionic conductivity

If the ions moved independently with their nominal charges, σ would be Σ N q² D / (V kT), which is 16.02 S/cm when q is in e, D in Å²/ps, V in Å³ and kT in eV. At 1950 K that is 16.02 × (256 × 2² × 0.2626 + 64 × 4² × 0.2673 + 80 × 2² × 0.2364 + 32 × 3² × 0.1504)/(9493 × 0.1680) = 6.65 S/cm. Ions that are bound in a complex move together and carry less. So the second value uses the growth of the squared total dipole, Σ q r, between 1 and 3 ps, in the place of 6 t Σ N q² D. Its error is from five blocks.

| T (K) | Independent (S/cm) | Dipole's growth over 6 t V (e²/Å ps) | Together (S/cm) |
| --- | --- | --- | --- |
| 1950 | 6.65 ± 0.25 | 3.35e-2 ± 6.51e-3 | 3.20 ± 0.62 |
| 2230 | 7.68 ± 0.26 | 2.68e-2 ± 3.96e-3 | 2.23 ± 0.33 |
| 2510 | 9.15 ± 0.34 | 6.03e-2 ± 1.43e-2 | 4.47 ± 1.06 |

## Viscosity

The viscosity is V/kT times the integral of a shear stress's correlation with itself. Five independent shear stresses were followed, each in two halves of the run, and the error is the standard error of those ten. The table has the integral in mPa s against its upper limit.

| Limit (ps) | 1950 K | 2230 K | 2510 K |
| --- | --- | --- | --- |
| 0.2 | 1.74 ± 0.14 | 1.46 ± 0.05 | 1.45 ± 0.07 |
| 0.4 | 2.32 ± 0.21 | 1.79 ± 0.06 | 1.88 ± 0.10 |
| 0.6 | 2.80 ± 0.27 | 1.93 ± 0.11 | 2.20 ± 0.13 |
| 0.8 | 3.19 ± 0.31 | 2.05 ± 0.17 | 2.36 ± 0.15 |
| 1.0 | 3.44 ± 0.43 | 2.07 ± 0.23 | 2.56 ± 0.16 |
| 1.2 | 3.58 ± 0.53 | 2.19 ± 0.27 | 2.62 ± 0.17 |
| 1.4 | 3.75 ± 0.60 | 2.31 ± 0.30 | 2.68 ± 0.20 |
| 1.6 | 3.85 ± 0.66 | 2.42 ± 0.33 | 2.68 ± 0.25 |
| 1.8 | 3.96 ± 0.72 | 2.45 ± 0.37 | 2.66 ± 0.26 |
| 2.0 | 3.95 ± 0.76 | 2.47 ± 0.38 | 2.66 ± 0.27 |
| 2.2 | 4.03 ± 0.81 | 2.44 ± 0.41 | 2.60 ± 0.27 |
| 2.4 | 4.06 ± 0.83 | 2.44 ± 0.44 | 2.54 ± 0.29 |
| 2.6 | 4.15 ± 0.89 | 2.65 ± 0.42 | 2.44 ± 0.33 |
| 2.8 | 4.20 ± 0.95 | 2.80 ± 0.41 | 2.38 ± 0.36 |
| 3.0 | 4.15 ± 1.00 | 2.89 ± 0.40 | 2.36 ± 0.39 |
| 3.2 | 4.12 ± 1.01 | 2.96 ± 0.42 | 2.31 ± 0.43 |
| 3.4 | 4.18 ± 1.07 | 3.05 ± 0.44 | 2.32 ± 0.45 |
| 3.6 | 4.16 ± 1.10 | 2.97 ± 0.46 | 2.21 ± 0.47 |
| 3.8 | 4.18 ± 1.14 | 2.88 ± 0.48 | 2.19 ± 0.48 |
| 4.0 | 4.22 ± 1.16 | 2.83 ± 0.52 | 2.16 ± 0.49 |

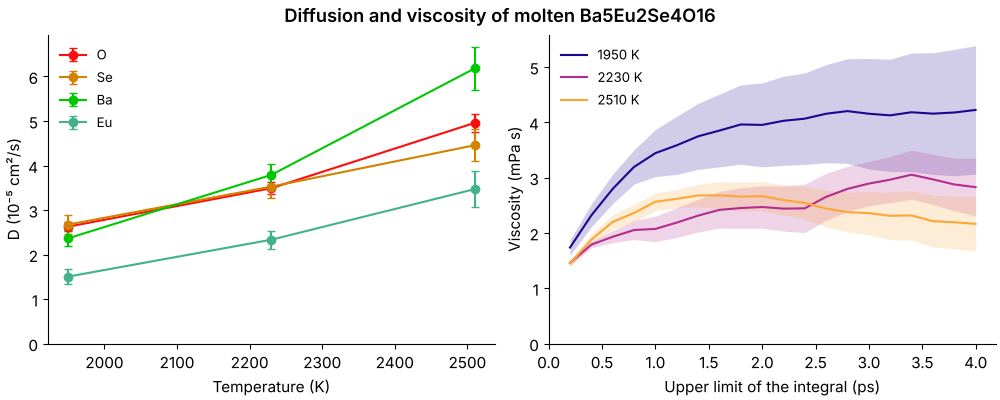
Each element's diffusion coefficient in molten Ba5Eu2Se4O16 against temperature (left), and the Green–Kubo integral of its shear stress with its standard error (right). Its noise grows with the limit, so a viscosity is read from the first stretch that rises by under 15%, if there is one, and leaves out any later drift.

Noise grows with the limit, so the value taken is the mean over the first stretch, from 0.6, 1, 1.4 or 2 ps to twice that, in which the integral rises by under 15%. Half that stretch's change is added to its error in quadrature. Failing such a stretch the last is used, and gives only a lower limit if the rise is larger than the error. At 1950 K it is 3.76 ± 0.66 mPa s, from 1 to 2 ps. At 2230 K it is 2.06 ± 0.23 mPa s, from 0.6 to 1.2 ps. At 2510 K it is 2.64 ± 0.22 mPa s, from 1 to 2 ps.
